# Raman spectra of a single crystal: MnAg2B12O21, polymorph S1

The nominal charges in MnAg2B12O21 are Mn +2, Ag +2, B +3 and O -2.

The modes are from r²SCAN+rVV10 with a Hubbard U of 8.32 eV on Ag and 6.8 eV on Mn, and the response to a field from HSE06, in our DFT code. The log of the vibrations tells of the spins and the U.

A single crystal shows a mode's Raman tensor entry by entry. With the laser polarised along i and the analyser along j, a line's area goes as the square of the entry ij, summed over a degenerate mode's partners, times (ν₀ − ν)⁴ (n + 1)/ν, as in a powder. So turning the crystal sorts the lines by symmetry. The tensors are those calculated for the Raman spectrum, in the Cartesian axes of the relaxed cell, and are printed in its log.

The largest area is that of the mode at 364 cm⁻¹ (Ag) in the geometry xx, where the squared entry is 223.2694 Å⁴/amu. With that as 100, at 532 nm and 300 K, the areas are:

| cm⁻¹ | Symmetry | xx | yy | zz | yz | xz | xy |
| --- | --- | --- | --- | --- | --- | --- | --- |
| 44.5 | Ag | 0.7 | 0.7 | 0.0 | 0.0 | 0.0 | 0.0 |
| 104.0 | Eg | 0.2 | 0.2 | 0.0 | 0.1 | 0.1 | 0.2 |
| 104.9 | Ag | 3.9 | 3.9 | 0.1 | 0.0 | 0.0 | 0.0 |
| 160.5 | Eg | 12.4 | 12.4 | 0.0 | 0.5 | 0.5 | 12.4 |
| 206.6 | Eg | 31.0 | 31.0 | 0.0 | 0.9 | 0.9 | 31.0 |
| 247.2 | Ag | 5.0 | 5.0 | 0.1 | 0.0 | 0.0 | 0.0 |
| 293.4 | Ag | 19.3 | 19.3 | 0.5 | 0.0 | 0.0 | 0.0 |
| 298.0 | Eg | 3.8 | 3.8 | 0.0 | 0.4 | 0.4 | 3.8 |
| 334.9 | Eg | 5.6 | 5.6 | 0.0 | 2.2 | 2.2 | 5.6 |
| 364.3 | Ag | 100.0 | 100.0 | 3.1 | 0.0 | 0.0 | 0.0 |
| 405.0 | Eg | 18.1 | 18.1 | 0.0 | 0.8 | 0.8 | 18.1 |
| 515.8 | Ag | 4.2 | 4.2 | 0.1 | 0.0 | 0.0 | 0.0 |
| 558.3 | Ag | 4.2 | 4.2 | 0.4 | 0.0 | 0.0 | 0.0 |
| 579.4 | Ag | 39.7 | 39.7 | 2.3 | 0.0 | 0.0 | 0.0 |
| 600.3 | Eg | 0.7 | 0.7 | 0.0 | 0.1 | 0.1 | 0.7 |
| 652.0 | Eg | 1.1 | 1.1 | 0.0 | 0.1 | 0.1 | 1.1 |
| 657.4 | Ag | 6.0 | 6.0 | 0.1 | 0.0 | 0.0 | 0.0 |
| 663.7 | Eg | 0.7 | 0.7 | 0.0 | 0.6 | 0.6 | 0.7 |
| 690.4 | Ag | 19.0 | 19.0 | 0.3 | 0.0 | 0.0 | 0.0 |
| 723.0 | Eg | 0.4 | 0.4 | 0.0 | 0.2 | 0.2 | 0.4 |
| 724.5 | Ag | 4.1 | 4.1 | 0.0 | 0.0 | 0.0 | 0.0 |
| 825.7 | Eg | 2.1 | 2.1 | 0.0 | 0.0 | 0.0 | 2.1 |
| 853.6 | Eg | 2.1 | 2.1 | 0.0 | 0.9 | 0.9 | 2.1 |
| 886.3 | Ag | 19.7 | 19.7 | 1.4 | 0.0 | 0.0 | 0.0 |
| 998.5 | Eg | 0.3 | 0.3 | 0.0 | 0.7 | 0.7 | 0.3 |
| 1092.2 | Ag | 9.1 | 9.1 | 0.6 | 0.0 | 0.0 | 0.0 |
| 1112.4 | Ag | 87.7 | 87.7 | 6.3 | 0.0 | 0.0 | 0.0 |
| 1197.9 | Eg | 1.1 | 1.1 | 0.0 | 0.6 | 0.6 | 1.1 |
| 1328.5 | Ag | 0.5 | 0.5 | 0.0 | 0.0 | 0.0 | 0.0 |
| 1362.8 | Eg | 0.8 | 0.8 | 0.0 | 0.3 | 0.3 | 0.8 |
| 1394.4 | Ag | 12.5 | 12.5 | 0.7 | 0.0 | 0.0 | 0.0 |
| 1409.6 | Eg | 2.2 | 2.2 | 0.0 | 0.2 | 0.2 | 2.2 |

The Raman tensors are static ones, which hold for a laser well below the crystal's electronic transitions. On its k-mesh, r²SCAN+rVV10+U gives 0.87 eV for both the gap and the smallest direct gap. The HSE06 run for the field gives a gap of 1.20 eV on its own mesh. The laser's 2.33 eV is above every gap calculated here, so the crystal is likely to absorb the light and scatter it resonantly.

These gaps are only a guide to where absorption starts, since semilocal functionals tend to make gaps too small, a k-mesh can miss the band edges, and excitons are left out. The modes' frequencies and symmetries don't depend on the laser, but the strengths are those of scattering far from resonance, and a spectrum measured with this laser may have different ones.

A band gap doesn't give the energies of any transitions within the d shell of Ag and the d shell of Mn, which can lie below it. One near the laser's energy could change the lines' strengths.

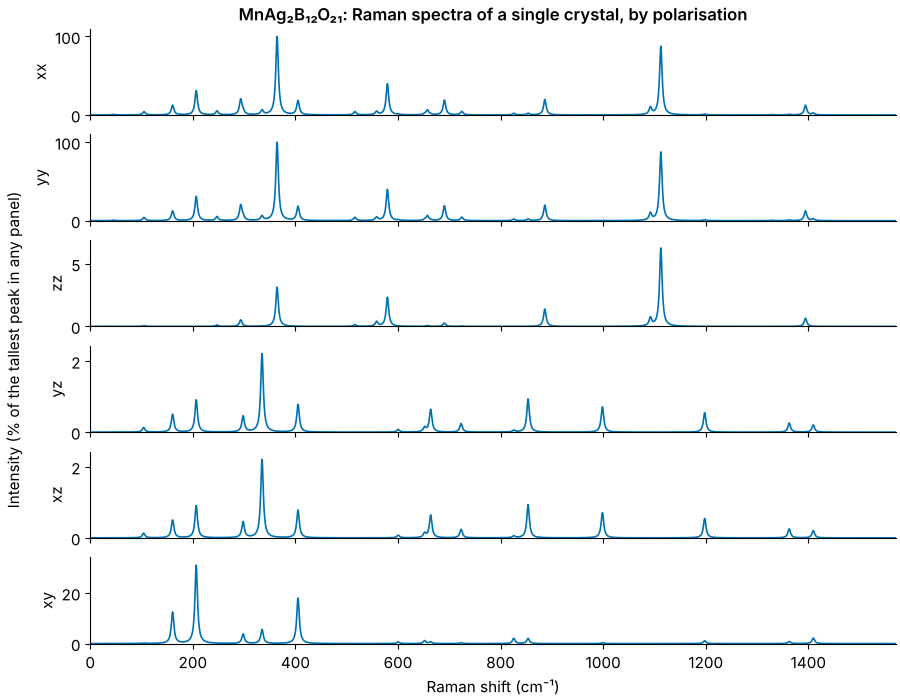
The Raman spectra of a single crystal of polymorph S1 of MnAg2B12O21 at 532 nm and 300 K, with resonance left out. Each panel's two letters are the Cartesian axes along which the incoming and the scattered light are polarised, and each has its own scale. Lines are drawn 6 cm⁻¹ wide.
